# Polymorphs under pressure: KRbNb3TlO9, polymorph F2

DFT here is VASP in r²SCAN+rVV10.

The nominal charges in KRbNb3TlO9 are K +1, Rb +1, Nb +5, Tl +1 and O -2.

## The polymorphs of KRbNb3TlO9 under pressure

Pressure favours the denser polymorph, since its free energy rises at a rate equal to its volume. All are counted from F2, which has the lowest free energy at 300 K among those calculated in DFT, though it need not have the lowest static energy. To first order, one that lies ΔF above it and differs in volume by ΔV overtakes it at P = −ΔF/ΔV, where one GPa times one Å³ is 6.2415 meV. The static energy ΔE gives a second estimate, without vibrations or the orderings' entropy.

No new runs are needed for this. A static energy is that of the polymorph's lowest state, as it was relaxed for the ranking in r²SCAN+rVV10, with no spin–orbit coupling, and a volume is the mean over its states by their shares at 300 K. The free energies are those of the polymorphs' ranking, which adds the learned potential's harmonic vibrations and the orderings' entropy to DFT's energies. A relaxation settles a volume only roughly, so a ΔV within a chosen 0.5%, here 0.067 Å³/atom, is taken to leave the crossing unresolved.

| polymorph | volume (Å³/atom) | ΔV (Å³/atom) | ΔF at 300 K (meV/atom) | static ΔE (meV/atom) | crossing at 300 K (GPa) | static crossing (GPa) |
| --- | --- | --- | --- | --- | --- | --- |
| F2 | 13.360 | 0.000 | 0.00 | 0.00 | — | — |
| F1 | 14.601 | +1.241 | +4.58 | +6.97 | none | none |
| S1518 | 13.363 | +0.003 | +4.78 | +1.54 | unresolved | unresolved |
| S1464 | 16.067 | +2.707 | +7.45 | +14.22 | none | none |
| S1401 | 16.512 | +3.152 | +9.53 | +17.78 | none | none |
| S1475 | 15.746 | +2.386 | +11.70 | +13.79 | none | none |
| S1473 | 15.783 | +2.423 | +12.39 | +13.74 | none | none |
| S1479 | 15.754 | +2.394 | +13.13 | +14.18 | none | none |
| S1487 | 15.717 | +2.357 | +14.06 | +14.88 | none | none |

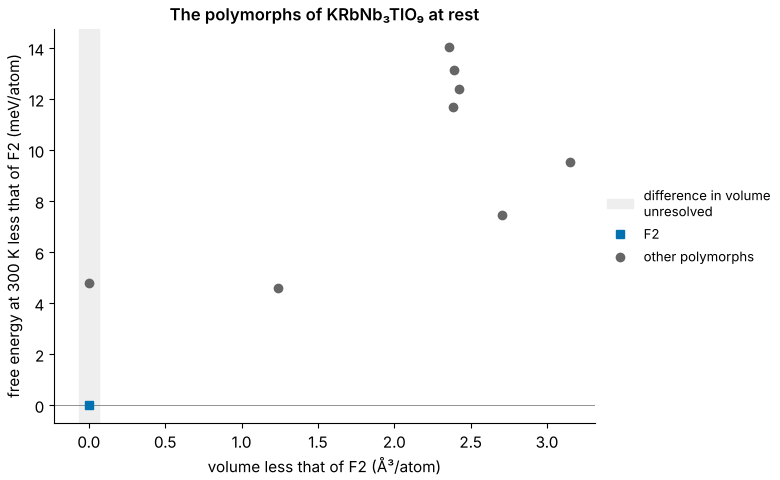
Each polymorph's free energy at 300 K against its static volume, both counted from those of F2. Pressure favours the points to the left.

First order neglects that two polymorphs may compress differently, so it holds only at a pressure that is small beside the bulk modulus. That of F2's main ordering is 103.8 GPa, and the order is followed to a fifth of it, 20.8 GPa. No polymorph that is more than 0.5% denser overtakes F2 at 300 K up to 20.8 GPa. Allowing for a volume that is up to 0.067 Å³/atom smaller than calculated, S1518 might overtake F2 below 20.8 GPa.

### How far to trust it

The thermal terms are the learned potential's and harmonic, which is poor for a polymorph with soft modes, and nothing here measures their error. The volumes are static ones at rest, so thermal expansion is left out. Only polymorphs that were calculated in DFT are compared, so a denser one that is high at rest would be missed, and so would decomposition into other compounds.
